# The search for the structures of K2AgPb3AuO6 (part 2 of 2)

The nominal charges in K2AgPb3AuO6 are K +1, Ag +1, Pb +2, Au +3 and O -2. A search relaxed 28183 starts, in cells of up to 52 atoms, and found 3037 distinct states, numbered from the lowest. These energies come from a learned interatomic potential, not from DFT, and are for static structures at zero pressure. They are in meV per atom above the lowest state. A structure is given by its space group, its conventional cell in Å and degrees, and one atom of each site, with its Wyckoff position and fractional coordinates. Wave vectors and meshes refer to the primitive cell that was calculated, which isn't always the one printed. An atom's neighbours are those within 1.2 times the distance of its nearest, with each distance scaled by the two atoms' covalent radii, and any within the sum of those radii.

## The low-lying structures

S20, with 52 atoms in the cell that was calculated:
P1; a 6.976, b 11.580, c 12.580, α 107.8, β 100.3, γ 93.0
K 0.748 0.608 0.998
K 0.503 0.994 0.497
K 0.382 0.868 0.248
K 0.609 0.116 0.741
K 0.982 0.505 0.497
K 0.883 0.363 0.249
K 0.214 0.763 0.998
K 0.141 0.620 0.746
Ag 0.377 0.376 0.255
Ag 0.378 0.368 0.752
Ag 0.632 0.630 0.746
Ag 0.107 0.113 0.755
Pb 0.111 0.623 0.248
Pb 0.459 0.670 0.492
Pb 0.376 0.872 0.753
Pb 0.722 0.937 0.002
Pb 0.040 0.829 0.507
Pb 0.781 0.295 0.981
Pb 0.627 0.123 0.255
Pb 0.973 0.177 0.505
Pb 0.300 0.089 0.011
Pb 0.887 0.381 0.754
Pb 0.244 0.440 0.003
Pb 0.539 0.323 0.506
Au 0.129 0.122 0.257
Au 0.614 0.615 0.243
Au 0.880 0.877 0.259
Au 0.873 0.872 0.748
O 0.996 0.454 0.094
O 0.277 0.778 0.402
O 0.239 0.515 0.348
O 0.016 0.749 0.164
O 0.877 0.611 0.335
O 0.349 0.622 0.151
O 0.224 0.717 0.597
O 0.528 0.033 0.902
O 0.497 0.760 0.851
O 0.251 0.985 0.652
O 0.139 0.873 0.840
O 0.605 0.873 0.658
O 0.473 0.973 0.099
O 0.780 0.279 0.407
O 0.739 0.007 0.351
O 0.510 0.237 0.160
O 0.396 0.125 0.350
O 0.862 0.120 0.164
O 0.726 0.221 0.604
O 0.064 0.526 0.894
O 0.976 0.256 0.852
O 0.760 0.487 0.653
O 0.653 0.380 0.850
O 0.108 0.362 0.652
K has 4 or 6 O at 2.55–2.97 Å; Ag has 2 O at 2.05–2.09 Å; Pb has 3 to 6 O at 2.11–2.63 Å; Au has 2 O at 1.99–2.02 Å.
Volume 18.18 Å³/atom. Energy +14.5 meV/atom.

S21, with 52 atoms in the cell that was calculated:
P1; a 8.689, b 9.605, c 12.386, α 106.4, β 98.8, γ 102.2
K 0.616 0.264 0.874
K 0.873 0.756 0.620
K 0.003 0.502 0.506
K 0.121 0.253 0.373
K 0.270 0.011 0.262
K 0.364 0.749 0.124
K 0.839 0.828 0.017
K 0.510 0.513 0.007
Ag 0.126 0.754 0.874
Ag 0.377 0.254 0.623
Ag 0.630 0.750 0.371
Ag 0.876 0.255 0.119
Pb 0.753 0.508 0.751
Pb 0.050 0.322 0.737
Pb 0.198 0.173 0.013
Pb 0.729 0.977 0.792
Pb 0.005 0.002 0.497
Pb 0.310 0.827 0.485
Pb 0.428 0.655 0.765
Pb 0.254 0.500 0.250
Pb 0.558 0.330 0.234
Pb 0.695 0.168 0.520
Pb 0.497 0.992 0.002
Pb 0.949 0.668 0.266
Au 0.002 0.495 0.997
Au 0.266 0.005 0.744
Au 0.501 0.497 0.498
Au 0.751 0.003 0.251
O 0.781 0.270 0.713
O 0.802 0.542 0.933
O 0.505 0.441 0.767
O 0.745 0.064 0.982
O 0.469 0.960 0.812
O 0.469 0.228 0.037
O 0.038 0.767 0.460
O 0.063 0.049 0.682
O 0.761 0.936 0.510
O 0.996 0.568 0.734
O 0.701 0.452 0.565
O 0.696 0.735 0.776
O 0.286 0.268 0.211
O 0.300 0.547 0.434
O 0.005 0.438 0.264
O 0.251 0.064 0.483
O 0.956 0.956 0.310
O 0.967 0.233 0.540
O 0.497 0.760 0.955
O 0.549 0.047 0.187
O 0.247 0.942 0.016
O 0.499 0.562 0.233
O 0.205 0.453 0.065
O 0.220 0.733 0.289
K has 4 or 6 O at 2.56–2.94 Å; Ag has 2 O at 2.06–2.09 Å; Pb has 3 to 6 O at 2.13–2.65 Å (uncounted ones from 2.75); Au has 2 O at 1.99–2.02 Å.
Volume 18.15 Å³/atom. Energy +14.6 meV/atom.

S22, with 52 atoms in the cell that was calculated:
P1; a 7.003, b 11.909, c 12.140, α 69.7, β 85.3, γ 86.0
K 0.968 0.503 0.492
K 0.007 0.744 0.508
K 0.514 0.761 0.995
K 0.511 0.000 0.005
K 0.989 0.000 0.491
K 0.039 0.243 0.504
K 0.490 0.255 0.988
K 0.503 0.322 0.358
Ag 0.999 0.244 0.997
Ag 0.480 0.501 0.505
Ag 0.025 0.748 0.986
Ag 0.497 0.983 0.501
Pb 0.741 0.369 0.741
Pb 0.953 0.566 0.832
Pb 0.012 0.403 0.184
Pb 0.235 0.619 0.251
Pb 0.457 0.827 0.324
Pb 0.527 0.660 0.684
Pb 0.763 0.868 0.748
Pb 0.967 0.082 0.821
Pb 0.034 0.917 0.171
Pb 0.262 0.126 0.249
Pb 0.535 0.151 0.675
Pb 0.465 0.490 0.053
Au 0.242 0.372 0.740
Au 0.745 0.627 0.240
Au 0.259 0.876 0.747
Au 0.756 0.132 0.243
O 0.817 0.562 0.671
O 0.020 0.303 0.696
O 0.670 0.356 0.577
O 0.307 0.644 0.410
O 0.961 0.701 0.283
O 0.140 0.440 0.326
O 0.320 0.811 0.168
O 0.522 0.549 0.206
O 0.207 0.604 0.077
O 0.831 0.890 0.909
O 0.483 0.944 0.793
O 0.676 0.679 0.834
O 0.831 0.064 0.666
O 0.041 0.806 0.701
O 0.686 0.847 0.589
O 0.317 0.125 0.416
O 0.975 0.200 0.293
O 0.172 0.931 0.325
O 0.306 0.327 0.155
O 0.539 0.063 0.196
O 0.185 0.106 0.090
O 0.815 0.383 0.905
O 0.465 0.439 0.785
O 0.671 0.176 0.826
K has 4 or 6 O at 2.56–3.04 Å; Ag has 2 O at 2.05–2.10 Å; Pb has 3 to 6 O at 2.09–2.58 Å; Au has 2 O at 1.99–2.02 Å.
Volume 18.19 Å³/atom. Energy +14.7 meV/atom.

S23, with 52 atoms in the cell that was calculated:
P1; a 7.004, b 11.523, c 12.589, α 107.5, β 100.9, γ 92.8
K 0.743 0.607 0.995
K 0.493 0.998 0.497
K 0.382 0.868 0.248
K 0.606 0.117 0.740
K 0.994 0.502 0.497
K 0.876 0.365 0.249
K 0.207 0.762 0.998
K 0.154 0.618 0.747
Ag 0.372 0.376 0.253
Ag 0.642 0.631 0.743
Ag 0.881 0.880 0.261
Ag 0.106 0.113 0.754
Pb 0.109 0.624 0.245
Pb 0.460 0.672 0.491
Pb 0.379 0.871 0.752
Pb 0.721 0.936 0.003
Pb 0.039 0.827 0.507
Pb 0.782 0.293 0.981
Pb 0.622 0.124 0.256
Pb 0.967 0.170 0.500
Pb 0.299 0.087 0.008
Pb 0.891 0.380 0.754
Pb 0.243 0.439 0.003
Pb 0.544 0.328 0.509
Au 0.124 0.121 0.256
Au 0.382 0.367 0.751
Au 0.615 0.617 0.243
Au 0.875 0.872 0.747
O 0.994 0.452 0.093
O 0.273 0.780 0.401
O 0.239 0.517 0.347
O 0.012 0.748 0.161
O 0.878 0.614 0.334
O 0.349 0.622 0.150
O 0.227 0.716 0.596
O 0.528 0.033 0.902
O 0.504 0.758 0.850
O 0.250 0.984 0.651
O 0.142 0.871 0.838
O 0.606 0.874 0.658
O 0.474 0.971 0.099
O 0.780 0.280 0.407
O 0.738 0.012 0.356
O 0.505 0.237 0.158
O 0.391 0.125 0.348
O 0.856 0.118 0.164
O 0.731 0.222 0.604
O 0.057 0.526 0.895
O 0.975 0.255 0.853
O 0.769 0.487 0.650
O 0.652 0.379 0.846
O 0.118 0.363 0.656
K has 4 or 6 O at 2.56–3.04 Å; Ag has 2 O at 2.05–2.11 Å; Pb has 3 to 6 O at 2.09–2.63 Å (uncounted ones from 2.73); Au has 2 O at 1.99–2.01 Å.
Volume 18.18 Å³/atom. Energy +14.7 meV/atom.

S24, with 26 atoms in the cell that was calculated:
P1; a 5.959, b 6.981, c 11.742, α 84.1, β 88.7, γ 86.3
K 0.024 0.237 0.251
K 0.522 0.247 0.255
K 0.259 0.829 0.789
K 0.780 0.680 0.723
Ag 0.526 0.746 0.253
Ag 0.436 0.478 0.499
Pb 0.069 0.721 0.091
Pb 0.966 0.770 0.421
Pb 0.439 0.976 0.498
Pb 0.931 0.186 0.565
Pb 0.124 0.309 0.940
Pb 0.606 0.516 0.010
Au 0.609 0.013 0.015
Au 0.519 0.253 0.752
O 0.779 0.237 0.050
O 0.262 0.252 0.457
O 0.750 0.563 0.171
O 0.300 0.922 0.337
O 0.273 0.429 0.088
O 0.775 0.066 0.419
O 0.620 0.706 0.524
O 0.433 0.791 0.986
O 0.583 0.029 0.659
O 0.454 0.474 0.848
O 0.108 0.889 0.577
O 0.937 0.602 0.934
K has 5 or 6 O at 2.53–2.96 Å; Ag has 2 O at 2.04–2.08 Å; Pb has 4 or 6 O at 2.11–2.58 Å; Au has 2 O at 1.99–2.02 Å.
Volume 18.65 Å³/atom. Energy +15.0 meV/atom.

S25, with 52 atoms in the cell that was calculated:
P1; a 6.580, b 12.273, c 13.179, α 116.4, β 94.9, γ 91.4
K 0.856 0.420 0.268
K 0.983 0.494 0.512
K 0.116 0.649 0.760
K 0.242 0.739 0.010
K 0.373 0.891 0.258
K 0.489 0.995 0.507
K 0.113 0.298 0.758
K 0.611 0.147 0.754
Ag 0.021 0.994 0.004
Ag 0.247 0.253 0.506
Ag 0.512 0.508 0.019
Ag 0.731 0.758 0.510
Pb 0.362 0.531 0.268
Pb 0.364 0.240 0.260
Pb 0.479 0.509 0.513
Pb 0.624 0.781 0.768
Pb 0.609 0.487 0.758
Pb 0.742 0.755 0.012
Pb 0.881 0.028 0.265
Pb 0.869 0.739 0.262
Pb 0.993 0.010 0.513
Pb 0.811 0.225 0.013
Pb 0.104 0.980 0.751
Pb 0.280 0.253 0.001
Au 0.727 0.253 0.500
Au 0.974 0.495 0.003
Au 0.225 0.750 0.502
Au 0.493 0.999 0.002
O 0.638 0.348 0.414
O 0.051 0.393 0.083
O 0.628 0.577 0.409
O 0.097 0.182 0.097
O 0.475 0.341 0.166
O 0.245 0.427 0.358
O 0.899 0.591 0.918
O 0.314 0.666 0.598
O 0.900 0.816 0.908
O 0.323 0.438 0.611
O 0.719 0.585 0.661
O 0.506 0.676 0.858
O 0.143 0.841 0.413
O 0.577 0.916 0.097
O 0.153 0.070 0.407
O 0.582 0.693 0.113
O 0.981 0.834 0.162
O 0.761 0.927 0.356
O 0.412 0.084 0.907
O 0.817 0.166 0.590
O 0.432 0.329 0.914
O 0.823 0.940 0.608
O 0.225 0.068 0.655
O 0.000 0.167 0.870
K has 4 to 6 O at 2.60–3.02 Å; Ag has 2 O at 2.04–2.10 Å; Pb has 3 to 6 O at 2.07–2.68 Å (uncounted ones from 2.73); Au has 2 O at 1.98–2.02 Å.
Volume 18.23 Å³/atom. Energy +15.2 meV/atom.

S26, with 52 atoms in the cell that was calculated:
P1; a 6.896, b 11.902, c 12.357, α 69.6, β 83.9, γ 85.0
K 0.221 0.635 0.242
K 0.262 0.380 0.254
K 0.206 0.292 0.919
K 0.766 0.132 0.746
K 0.218 0.138 0.233
K 0.260 0.880 0.247
K 0.758 0.883 0.749
K 0.743 0.645 0.738
Ag 0.995 0.994 0.999
Ag 0.500 0.757 0.493
Ag 0.992 0.513 0.987
Ag 0.500 0.251 0.498
Pb 0.769 0.530 0.436
Pb 0.714 0.723 0.070
Pb 0.001 0.255 0.495
Pb 0.677 0.377 0.790
Pb 0.212 0.474 0.568
Pb 0.491 0.010 0.991
Pb 0.777 0.035 0.427
Pb 0.705 0.208 0.087
Pb 0.000 0.757 0.493
Pb 0.283 0.784 0.924
Pb 0.224 0.976 0.561
Pb 0.495 0.499 0.003
Au 0.756 0.387 0.245
Au 0.260 0.130 0.740
Au 0.748 0.886 0.244
Au 0.249 0.628 0.743
O 0.575 0.522 0.157
O 0.923 0.749 0.331
O 0.217 0.580 0.041
O 0.277 0.681 0.447
O 0.415 0.812 0.073
O 0.076 0.448 0.420
O 0.081 0.267 0.656
O 0.421 0.489 0.836
O 0.723 0.327 0.544
O 0.777 0.434 0.932
O 0.914 0.567 0.576
O 0.610 0.198 0.921
O 0.567 0.023 0.156
O 0.930 0.250 0.331
O 0.217 0.067 0.045
O 0.277 0.179 0.447
O 0.430 0.315 0.088
O 0.081 0.949 0.415
O 0.074 0.765 0.657
O 0.437 0.995 0.827
O 0.722 0.834 0.541
O 0.766 0.929 0.950
O 0.921 0.063 0.574
O 0.581 0.690 0.920
K has 4 or 6 O at 2.57–2.95 Å; Ag has 2 O at 2.04–2.11 Å; Pb has 3 to 6 O at 2.08–2.68 Å (uncounted ones from 2.73); Au has 2 O at 1.99–2.02 Å.
Volume 18.15 Å³/atom. Energy +15.3 meV/atom.

S27, with 52 atoms in the cell that was calculated:
P1; a 5.954, b 6.940, c 23.643, α 83.8, β 88.6, γ 86.0
K 0.023 0.244 0.128
K 0.523 0.247 0.128
K 0.258 0.832 0.395
K 0.782 0.680 0.362
K 0.027 0.234 0.626
K 0.524 0.242 0.628
K 0.263 0.822 0.895
K 0.786 0.672 0.863
Ag 0.523 0.746 0.128
Ag 0.609 0.015 0.006
Ag 0.437 0.480 0.251
Ag 0.439 0.473 0.749
Pb 0.079 0.722 0.045
Pb 0.967 0.771 0.212
Pb 0.439 0.978 0.250
Pb 0.930 0.189 0.283
Pb 0.126 0.310 0.471
Pb 0.606 0.516 0.006
Pb 0.081 0.725 0.546
Pb 0.956 0.762 0.712
Pb 0.441 0.972 0.750
Pb 0.932 0.182 0.783
Pb 0.117 0.308 0.972
Pb 0.608 0.518 0.505
Au 0.520 0.254 0.377
Au 0.529 0.739 0.628
Au 0.608 0.016 0.507
Au 0.524 0.246 0.878
O 0.785 0.240 0.026
O 0.261 0.255 0.229
O 0.746 0.568 0.086
O 0.300 0.925 0.170
O 0.272 0.424 0.045
O 0.774 0.069 0.211
O 0.622 0.707 0.263
O 0.430 0.794 0.492
O 0.583 0.031 0.330
O 0.456 0.475 0.425
O 0.108 0.890 0.289
O 0.938 0.605 0.468
O 0.781 0.237 0.526
O 0.263 0.247 0.728
O 0.745 0.564 0.587
O 0.313 0.915 0.669
O 0.275 0.428 0.544
O 0.775 0.063 0.711
O 0.625 0.700 0.765
O 0.423 0.788 0.994
O 0.586 0.024 0.830
O 0.462 0.468 0.926
O 0.110 0.883 0.788
O 0.937 0.607 0.968
K has 5 or 6 O at 2.51–2.97 Å; Ag has 2 O at 2.04–2.06 Å; Pb has 4 or 6 O at 2.11–2.58 Å; Au has 2 O at 1.99–2.02 Å.
Volume 18.63 Å³/atom. Energy +15.4 meV/atom.

S28, with 52 atoms in the cell that was calculated:
P1; a 6.579, b 12.225, c 13.311, α 117.3, β 94.8, γ 90.6
K 0.867 0.383 0.262
K 0.986 0.495 0.508
K 0.110 0.644 0.756
K 0.233 0.748 0.003
K 0.364 0.876 0.251
K 0.487 0.992 0.497
K 0.109 0.296 0.757
K 0.611 0.131 0.742
Ag 0.974 0.004 0.011
Ag 0.245 0.249 0.501
Ag 0.230 0.747 0.499
Ag 0.738 0.751 0.507
Pb 0.370 0.525 0.259
Pb 0.358 0.230 0.253
Pb 0.483 0.504 0.507
Pb 0.613 0.776 0.761
Pb 0.603 0.482 0.751
Pb 0.735 0.750 0.005
Pb 0.870 0.024 0.261
Pb 0.870 0.732 0.258
Pb 0.994 0.004 0.505
Pb 0.665 0.258 0.009
Pb 0.095 0.976 0.743
Pb 0.183 0.249 0.004
Au 0.730 0.249 0.500
Au 0.980 0.505 0.009
Au 0.482 0.505 0.013
Au 0.490 0.008 0.015
O 0.644 0.341 0.413
O 0.067 0.423 0.106
O 0.644 0.570 0.408
O 0.073 0.188 0.115
O 0.469 0.329 0.158
O 0.253 0.425 0.354
O 0.900 0.586 0.911
O 0.324 0.666 0.599
O 0.888 0.819 0.908
O 0.324 0.435 0.606
O 0.720 0.582 0.659
O 0.499 0.675 0.852
O 0.137 0.832 0.401
O 0.571 0.913 0.099
O 0.152 0.066 0.402
O 0.563 0.684 0.098
O 0.969 0.828 0.156
O 0.756 0.923 0.353
O 0.411 0.106 0.932
O 0.816 0.161 0.589
O 0.404 0.322 0.928
O 0.829 0.935 0.604
O 0.226 0.059 0.646
O 0.977 0.159 0.858
K has 4 or 6 O at 2.58–3.08 Å; Ag has 2 O at 2.05–2.09 Å; Pb has 3 to 6 O at 2.10–2.66 Å; Au has 2 O at 1.99–2.02 Å.
Volume 18.21 Å³/atom. Energy +15.4 meV/atom.

S29, with 52 atoms in the cell that was calculated:
P1; a 6.989, b 11.669, c 12.499, α 107.4, β 99.7, γ 94.5
K 0.488 0.998 0.496
K 0.379 0.864 0.242
K 0.776 0.242 0.998
K 0.616 0.127 0.747
K 0.766 0.664 0.783
K 0.992 0.503 0.509
K 0.885 0.369 0.253
K 0.204 0.765 0.987
Ag 0.383 0.381 0.253
Ag 0.873 0.872 0.249
Ag 0.283 0.591 0.753
Ag 0.127 0.128 0.742
Pb 0.120 0.623 0.252
Pb 0.450 0.674 0.497
Pb 0.777 0.561 0.009
Pb 0.360 0.876 0.749
Pb 0.696 0.930 0.000
Pb 0.028 0.824 0.503
Pb 0.607 0.125 0.248
Pb 0.952 0.163 0.482
Pb 0.283 0.088 0.000
Pb 0.887 0.375 0.747
Pb 0.221 0.439 0.994
Pb 0.536 0.319 0.512
Au 0.108 0.108 0.238
Au 0.395 0.373 0.760
Au 0.621 0.620 0.251
Au 0.867 0.902 0.749
O 0.977 0.464 0.098
O 0.274 0.778 0.402
O 0.242 0.514 0.351
O 0.999 0.732 0.153
O 0.884 0.617 0.342
O 0.356 0.624 0.159
O 0.206 0.720 0.599
O 0.524 0.033 0.901
O 0.460 0.760 0.841
O 0.246 0.984 0.645
O 0.128 0.902 0.846
O 0.598 0.881 0.656
O 0.453 0.973 0.093
O 0.770 0.273 0.398
O 0.739 0.012 0.345
O 0.513 0.244 0.155
O 0.369 0.105 0.330
O 0.842 0.113 0.149
O 0.732 0.211 0.596
O 0.015 0.538 0.901
O 0.009 0.268 0.844
O 0.749 0.465 0.640
O 0.658 0.366 0.848
O 0.143 0.401 0.672
K has 3 or 6 O at 2.45–3.18 Å; Ag has 2 O at 2.07–2.21 Å; Pb has 3 to 6 O at 2.10–2.64 Å; Au has 2 O at 1.99–2.01 Å.
Volume 18.27 Å³/atom. Energy +15.4 meV/atom.

S30, with 26 atoms in the cell that was calculated:
P1; a 6.156, b 6.662, c 11.998, α 98.2, β 97.1, γ 103.9
K 0.576 0.421 0.272
K 0.818 0.387 0.839
K 0.578 0.933 0.272
K 0.817 0.889 0.832
Ag 0.072 0.093 0.422
Ag 0.721 0.815 0.556
Pb 0.363 0.040 0.963
Pb 0.004 0.248 0.127
Pb 0.127 0.600 0.409
Pb 0.295 0.115 0.632
Pb 0.386 0.549 0.986
Pb 0.005 0.753 0.128
Au 0.291 0.641 0.733
Au 0.752 0.312 0.559
O 0.955 0.777 0.301
O 0.112 0.733 0.962
O 0.199 0.913 0.749
O 0.263 0.570 0.163
O 0.779 0.437 0.081
O 0.773 0.937 0.082
O 0.961 0.289 0.302
O 0.115 0.239 0.960
O 0.653 0.078 0.648
O 0.401 0.389 0.757
O 0.260 0.068 0.154
O 0.813 0.556 0.478
K has 5 or 6 O at 2.63–3.03 Å; Ag has 2 O at 2.07–2.28 Å; Pb has 3 to 6 O at 2.11–2.57 Å; Au has 2 O at 1.99–2.03 Å; Ag–Pb contacts of 2.68 Å.
Volume 17.94 Å³/atom. Energy +15.7 meV/atom.
By those neighbours, the K polyhedra share corners and edges with one another and form chains; no two Ag share an anion; the Pb polyhedra share corners and edges with one another and form chains; no two Au share an anion. All the bonds between cations and anions together form a three-dimensional network.

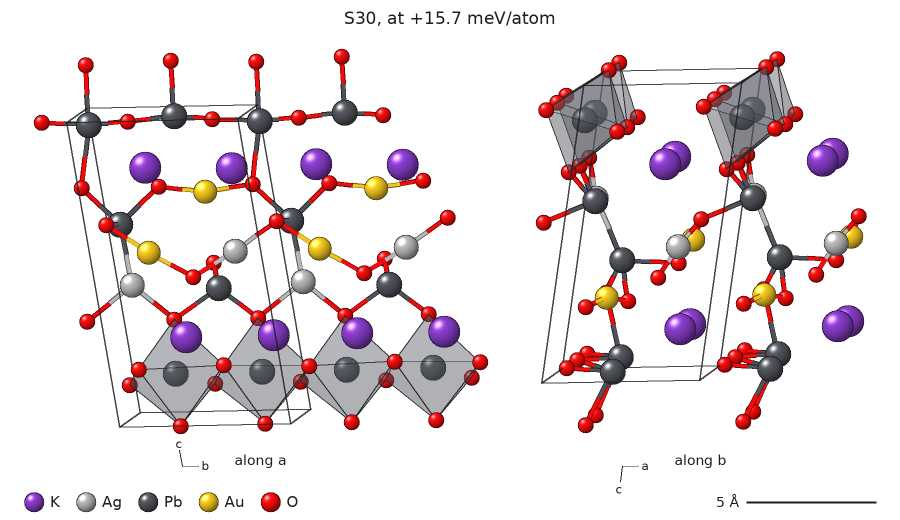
S30, at +15.7 meV/atom, seen along a (left) and along b (right), with its conventional cell outlined. Polyhedra are drawn round Pb where four to nine neighbours enclose it, and the bonds of K are left out.

S31, with 52 atoms in the cell that was calculated:
P1; a 8.113, b 9.493, c 13.595, α 106.3, β 104.7, γ 98.0
K 0.377 0.743 0.145
K 0.253 0.011 0.248
K 0.127 0.266 0.369
K 0.001 0.511 0.500
K 0.888 0.746 0.649
K 0.745 0.018 0.736
K 0.268 0.895 0.881
K 0.507 0.521 0.006
Ag 0.991 0.007 0.000
Ag 0.124 0.759 0.380
Ag 0.493 0.007 0.499
Ag 0.274 0.493 0.751
Pb 0.715 0.077 0.142
Pb 0.025 0.418 0.100
Pb 0.625 0.262 0.374
Pb 0.473 0.596 0.401
Pb 0.795 0.940 0.361
Pb 0.374 0.758 0.635
Pb 0.190 0.061 0.630
Pb 0.531 0.423 0.603
Pb 0.122 0.245 0.870
Pb 0.961 0.571 0.889
Pb 0.546 0.213 0.872
Pb 0.890 0.758 0.127
Au 0.757 0.511 0.252
Au 0.883 0.265 0.622
Au 0.634 0.767 0.881
Au 0.381 0.253 0.125
O 0.114 0.712 0.222
O 0.651 0.810 0.038
O 0.062 0.826 0.044
O 0.711 0.694 0.211
O 0.167 0.480 0.986
O 0.587 0.025 0.262
O 0.857 0.211 0.464
O 0.393 0.303 0.279
O 0.802 0.329 0.292
O 0.450 0.196 0.458
O 0.923 0.993 0.242
O 0.336 0.527 0.510
O 0.614 0.723 0.726
O 0.141 0.807 0.541
O 0.539 0.820 0.542
O 0.202 0.668 0.705
O 0.669 0.491 0.493
O 0.066 0.029 0.751
O 0.357 0.197 0.967
O 0.908 0.316 0.778
O 0.330 0.315 0.805
O 0.947 0.191 0.955
O 0.417 0.003 0.733
O 0.834 0.526 0.009
K has 4 or 6 O at 2.55–3.10 Å; Ag has 2 O at 2.04–2.08 Å; Pb has 3 to 6 O at 2.10–2.70 Å (uncounted ones from 2.70); Au has 2 O at 1.99–2.02 Å.
Volume 18.21 Å³/atom. Energy +15.9 meV/atom.

S32, with 52 atoms in the cell that was calculated:
P1; a 6.973, b 11.580, c 12.585, α 107.9, β 100.4, γ 92.8
K 0.749 0.610 0.998
K 0.996 0.497 0.496
K 0.878 0.362 0.248
K 0.607 0.115 0.743
K 0.488 0.999 0.498
K 0.385 0.867 0.249
K 0.216 0.760 0.999
K 0.133 0.622 0.746
Ag 0.883 0.880 0.263
Ag 0.377 0.370 0.752
Ag 0.627 0.628 0.745
Ag 0.104 0.113 0.756
Pb 0.622 0.122 0.260
Pb 0.966 0.172 0.505
Pb 0.373 0.872 0.754
Pb 0.719 0.938 0.003
Pb 0.538 0.327 0.507
Pb 0.778 0.298 0.981
Pb 0.113 0.623 0.245
Pb 0.464 0.673 0.494
Pb 0.293 0.086 0.011
Pb 0.887 0.381 0.754
Pb 0.245 0.437 0.004
Pb 0.036 0.824 0.507
Au 0.620 0.617 0.245
Au 0.121 0.118 0.257
Au 0.375 0.375 0.256
Au 0.870 0.873 0.749
O 0.471 0.972 0.100
O 0.779 0.278 0.408
O 0.734 0.009 0.357
O 0.504 0.238 0.165
O 0.387 0.122 0.350
O 0.853 0.116 0.165
O 0.224 0.715 0.597
O 0.524 0.032 0.903
O 0.492 0.758 0.850
O 0.248 0.983 0.654
O 0.136 0.875 0.842
O 0.602 0.871 0.658
O 0.993 0.455 0.093
O 0.275 0.777 0.402
O 0.243 0.513 0.344
O 0.019 0.748 0.163
O 0.884 0.614 0.338
O 0.356 0.621 0.151
O 0.722 0.222 0.606
O 0.066 0.524 0.894
O 0.974 0.256 0.853
O 0.759 0.488 0.652
O 0.653 0.382 0.850
O 0.107 0.362 0.652
K has 4 or 6 O at 2.55–2.95 Å; Ag has 2 O at 2.04–2.09 Å; Pb has 3 to 6 O at 2.09–2.70 Å (uncounted ones from 2.72); Au has 2 O at 2.00–2.02 Å.
Volume 18.17 Å³/atom. Energy +15.9 meV/atom.

S33, with 52 atoms in the cell that was calculated:
P1; a 8.745, b 9.601, c 12.329, α 106.5, β 99.1, γ 101.8
K 0.615 0.262 0.874
K 0.880 0.760 0.625
K 0.010 0.506 0.513
K 0.116 0.252 0.372
K 0.268 0.009 0.263
K 0.355 0.744 0.119
K 0.841 0.828 0.018
K 0.519 0.516 0.013
Ag 0.375 0.252 0.625
Ag 0.632 0.750 0.372
Ag 0.504 0.499 0.502
Ag 0.876 0.255 0.118
Pb 0.753 0.509 0.753
Pb 0.051 0.313 0.739
Pb 0.200 0.178 0.014
Pb 0.722 0.973 0.789
Pb 0.004 0.001 0.495
Pb 0.310 0.824 0.486
Pb 0.423 0.654 0.768
Pb 0.254 0.500 0.253
Pb 0.558 0.326 0.235
Pb 0.697 0.176 0.522
Pb 0.500 0.991 0.002
Pb 0.949 0.666 0.267
Au 0.121 0.762 0.877
Au 0.000 0.491 0.999
Au 0.266 0.008 0.746
Au 0.749 0.001 0.251
O 0.785 0.271 0.716
O 0.800 0.539 0.936
O 0.505 0.440 0.767
O 0.744 0.063 0.981
O 0.466 0.959 0.813
O 0.469 0.227 0.039
O 0.040 0.768 0.463
O 0.063 0.054 0.685
O 0.764 0.935 0.511
O 0.997 0.582 0.741
O 0.708 0.447 0.567
O 0.686 0.731 0.771
O 0.287 0.267 0.214
O 0.299 0.552 0.438
O 0.006 0.436 0.264
O 0.247 0.066 0.483
O 0.954 0.955 0.307
O 0.968 0.234 0.541
O 0.506 0.761 0.959
O 0.546 0.046 0.188
O 0.249 0.941 0.016
O 0.498 0.560 0.237
O 0.204 0.450 0.066
O 0.217 0.732 0.288
K has 4 or 6 O at 2.57–2.94 Å; Ag has 2 O at 2.05–2.08 Å; Pb has 3 to 6 O at 2.12–2.67 Å (uncounted ones from 2.71); Au has 2 O at 1.99–2.02 Å.
Volume 18.18 Å³/atom. Energy +16.0 meV/atom.

S34, with 52 atoms in the cell that was calculated:
P1; a 8.826, b 9.500, c 11.552, α 93.1, β 98.0, γ 99.2
K 0.746 0.746 0.496
K 0.976 0.019 0.819
K 0.499 0.498 0.495
K 0.992 0.488 0.005
K 0.728 0.262 0.015
K 0.255 0.247 0.500
K 0.996 0.006 0.510
K 0.511 0.986 0.998
Ag 0.002 0.499 0.498
Ag 0.144 0.395 0.763
Ag 0.252 0.246 0.006
Ag 0.499 0.000 0.504
Pb 0.629 0.877 0.254
Pb 0.483 0.522 0.170
Pb 0.877 0.632 0.743
Pb 0.736 0.273 0.677
Pb 0.260 0.729 0.316
Pb 0.125 0.372 0.251
Pb 0.987 0.018 0.180
Pb 0.522 0.488 0.822
Pb 0.370 0.127 0.754
Pb 0.235 0.775 0.662
Pb 0.765 0.229 0.331
Pb 0.192 0.773 0.961
Au 0.757 0.751 0.005
Au 0.877 0.625 0.255
Au 0.380 0.126 0.249
Au 0.617 0.872 0.745
O 0.508 0.683 0.326
O 0.859 0.828 0.300
O 0.691 0.008 0.417
O 0.816 0.484 0.590
O 0.640 0.669 0.701
O 0.988 0.798 0.652
O 0.767 0.441 0.829
O 0.114 0.599 0.816
O 0.934 0.764 0.911
O 0.056 0.238 0.088
O 0.893 0.421 0.210
O 0.236 0.561 0.166
O 0.013 0.184 0.334
O 0.359 0.327 0.292
O 0.193 0.508 0.410
O 0.307 0.995 0.590
O 0.153 0.191 0.705
O 0.495 0.317 0.670
O 0.266 0.920 0.828
O 0.603 0.075 0.793
O 0.438 0.256 0.916
O 0.574 0.743 0.090
O 0.400 0.923 0.206
O 0.742 0.068 0.175
K has 4 or 6 O at 2.56–3.00 Å; Ag has 2 O at 2.03–2.08 Å; Pb has 3 to 6 O at 2.12–2.59 Å; Au has 2 O at 2.00–2.01 Å.
Volume 18.16 Å³/atom. Energy +16.0 meV/atom.

S35, with 52 atoms in the cell that was calculated:
P1; a 8.801, b 8.806, c 13.126, α 74.8, β 75.2, γ 88.6
K 0.780 0.228 0.116
K 0.247 0.764 0.364
K 0.500 0.009 0.243
K 0.767 0.245 0.624
K 0.009 0.505 0.487
K 0.303 0.729 0.866
K 0.486 0.029 0.744
K 0.923 0.087 0.869
Ag 0.262 0.260 0.365
Ag 0.758 0.757 0.618
Ag 0.751 0.748 0.368
Ag 0.240 0.258 0.886
Pb 0.012 0.510 0.237
Pb 0.402 0.610 0.123
Pb 0.607 0.404 0.872
Pb 0.511 0.008 0.492
Pb 0.903 0.110 0.370
Pb 0.119 0.905 0.110
Pb 0.004 0.501 0.734
Pb 0.406 0.620 0.608
Pb 0.620 0.401 0.363
Pb 0.511 0.012 0.990
Pb 0.976 0.546 0.966
Pb 0.122 0.910 0.611
Au 0.259 0.260 0.119
Au 0.266 0.265 0.609
Au 0.745 0.747 0.125
Au 0.753 0.769 0.858
O 0.164 0.660 0.083
O 0.034 0.295 0.187
O 0.792 0.521 0.188
O 0.178 0.485 0.826
O 0.981 0.710 0.301
O 0.849 0.387 0.902
O 0.663 0.154 0.336
O 0.521 0.787 0.443
O 0.298 0.027 0.438
O 0.707 0.972 0.061
O 0.490 0.221 0.546
O 0.353 0.857 0.146
O 0.160 0.663 0.586
O 0.042 0.298 0.675
O 0.796 0.523 0.681
O 0.225 0.493 0.294
O 0.979 0.723 0.798
O 0.858 0.350 0.396
O 0.635 0.175 0.839
O 0.533 0.808 0.927
O 0.288 0.022 0.940
O 0.720 0.988 0.547
O 0.485 0.222 0.052
O 0.358 0.856 0.647
K has 4 to 6 O at 2.53–2.98 Å; Ag has 2 O at 2.05–2.08 Å; Pb has 3 to 6 O at 2.11–2.69 Å; Au has 2 O at 1.98–2.03 Å.
Volume 18.24 Å³/atom. Energy +16.2 meV/atom.

S36, with 52 atoms in the cell that was calculated:
P1; a 8.705, b 8.871, c 13.107, α 74.8, β 76.1, γ 88.6
K 0.739 0.244 0.625
K 0.271 0.755 0.358
K 0.511 0.007 0.237
K 0.796 0.216 0.112
K 0.993 0.512 0.999
K 0.276 0.723 0.867
K 0.497 0.993 0.743
K 0.926 0.076 0.860
Ag 0.260 0.244 0.870
Ag 0.773 0.756 0.607
Ag 0.268 0.251 0.366
Ag 0.753 0.738 0.128
Pb 0.002 0.493 0.755
Pb 0.403 0.595 0.617
Pb 0.628 0.396 0.359
Pb 0.513 0.996 0.489
Pb 0.905 0.097 0.376
Pb 0.127 0.898 0.108
Pb 0.019 0.497 0.246
Pb 0.407 0.600 0.119
Pb 0.604 0.380 0.879
Pb 0.520 0.993 0.987
Pb 0.019 0.492 0.511
Pb 0.123 0.892 0.607
Au 0.264 0.250 0.611
Au 0.764 0.743 0.370
Au 0.269 0.255 0.115
Au 0.761 0.750 0.859
O 0.163 0.646 0.581
O 0.041 0.303 0.669
O 0.829 0.525 0.657
O 0.240 0.485 0.294
O 0.989 0.702 0.306
O 0.866 0.341 0.402
O 0.668 0.150 0.335
O 0.538 0.785 0.434
O 0.300 0.015 0.433
O 0.718 0.966 0.056
O 0.493 0.212 0.046
O 0.364 0.847 0.143
O 0.163 0.652 0.088
O 0.046 0.292 0.185
O 0.801 0.507 0.193
O 0.224 0.476 0.796
O 0.990 0.715 0.795
O 0.851 0.359 0.900
O 0.629 0.158 0.836
O 0.536 0.786 0.927
O 0.289 0.007 0.939
O 0.726 0.987 0.547
O 0.485 0.200 0.551
O 0.360 0.836 0.644
K has 4 or 6 O at 2.58–3.04 Å; Ag has 2 O at 2.04–2.09 Å; Pb has 3 to 6 O at 2.11–2.69 Å (uncounted ones from 2.73); Au has 2 O at 1.98–2.02 Å.
Volume 18.22 Å³/atom. Energy +16.2 meV/atom.

S41, with 26 atoms in the cell that was calculated:
P1; a 6.370, b 6.696, c 11.627, α 91.4, β 104.5, γ 103.9
K 0.604 0.112 0.986
K 0.685 0.878 0.258
K 0.558 0.587 0.976
K 0.039 0.197 0.823
Ag 0.144 0.279 0.396
Ag 0.887 0.613 0.554
Pb 0.142 0.992 0.132
Pb 0.258 0.802 0.415
Pb 0.982 0.691 0.851
Pb 0.455 0.336 0.626
Pb 0.137 0.496 0.136
Pb 0.614 0.360 0.290
Au 0.487 0.865 0.735
Au 0.867 0.102 0.540
O 0.380 0.546 0.307
O 0.915 0.442 0.966
O 0.601 0.607 0.754
O 0.006 0.717 0.223
O 0.318 0.783 0.074
O 0.365 0.293 0.102
O 0.375 0.067 0.311
O 0.904 0.912 0.967
O 0.807 0.334 0.631
O 0.399 0.130 0.757
O 0.961 0.203 0.190
O 0.945 0.874 0.462
K has 4 to 6 O at 2.53–2.88 Å; Ag has 2 or 3 O at 2.07–2.62 Å; Pb has 3 to 6 O at 2.09–2.48 Å; Au has 2 O at 1.99–2.03 Å.
Volume 17.86 Å³/atom. Energy +16.8 meV/atom.
By those neighbours, the K polyhedra share corners and edges with one another and form sheets; no two Ag share an anion; the Pb polyhedra share corners and edges with one another and form chains; no two Au share an anion. All the bonds between cations and anions together form a three-dimensional network.

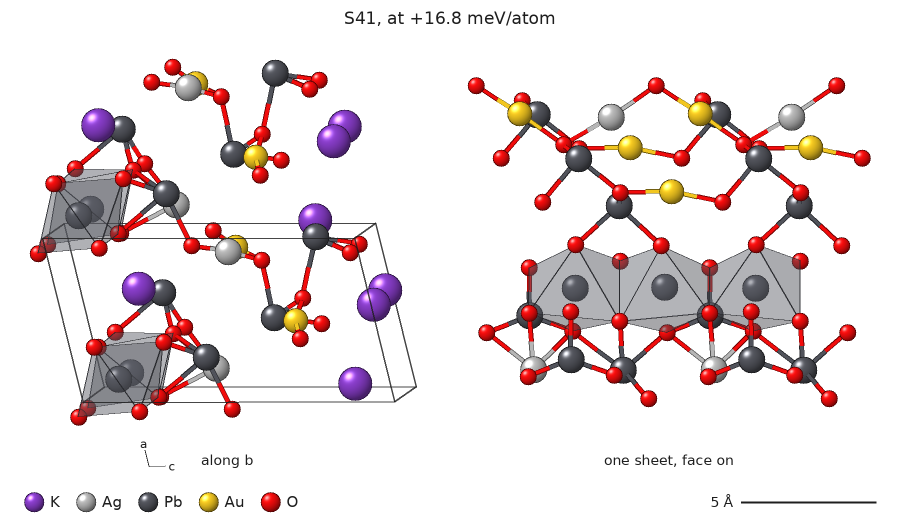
S41, at +16.8 meV/atom, seen along b (left) and as one sheet, face on (right), with its conventional cell outlined. Polyhedra are drawn round Pb where four to nine neighbours enclose it, and the bonds of K are left out.

S47, with 52 atoms in the cell that was calculated:
P1; a 5.970, b 11.626, c 13.994, α 94.3, β 96.2, γ 99.0
K 0.990 0.759 0.614
K 0.516 0.242 0.393
K 0.011 0.261 0.355
K 0.506 0.753 0.117
K 0.531 0.940 0.508
K 0.007 0.748 0.129
K 0.481 0.243 0.885
K 0.980 0.248 0.877
Ag 0.491 0.712 0.674
Ag 0.489 0.993 0.995
Ag 0.496 0.495 0.751
Ag 0.511 0.496 0.248
Pb 0.466 0.998 0.746
Pb 0.945 0.920 0.849
Pb 0.019 0.575 0.387
Pb 0.518 0.510 0.498
Pb 0.030 0.439 0.605
Pb 0.024 0.072 0.134
Pb 0.514 0.004 0.245
Pb 0.994 0.939 0.352
Pb 0.001 0.567 0.890
Pb 0.496 0.499 0.000
Pb 0.992 0.431 0.109
Pb 0.000 0.087 0.649
Au 0.493 0.745 0.874
Au 0.478 0.261 0.634
Au 0.533 0.741 0.357
Au 0.495 0.254 0.125
O 0.759 0.924 0.696
O 0.311 0.824 0.776
O 0.241 0.969 0.616
O 0.685 0.562 0.640
O 0.720 0.661 0.451
O 0.220 0.593 0.537
O 0.821 0.427 0.461
O 0.312 0.349 0.538
O 0.326 0.452 0.362
O 0.728 0.049 0.380
O 0.689 0.169 0.210
O 0.213 0.083 0.285
O 0.816 0.925 0.201
O 0.346 0.834 0.277
O 0.301 0.955 0.108
O 0.698 0.547 0.137
O 0.682 0.662 0.964
O 0.193 0.579 0.039
O 0.796 0.419 0.960
O 0.302 0.338 0.037
O 0.297 0.449 0.861
O 0.680 0.036 0.883
O 0.642 0.169 0.724
O 0.167 0.074 0.798
K has 3 or 6 O at 2.47–2.98 Å; Ag has 2 or 4 O at 2.07–2.69 Å; Pb has 3 to 6 O at 2.11–2.71 Å (uncounted ones from 2.75); Au has 2 O at 1.99–2.02 Å.
Volume 18.26 Å³/atom. Energy +17.5 meV/atom.
By those neighbours, the K polyhedra share corners and faces with one another and form chains; the Ag polyhedra share corners with one another and form isolated groups; the Pb polyhedra share corners and edges with one another and form chains; no two Au share an anion. All the bonds between cations and anions together form a three-dimensional network.

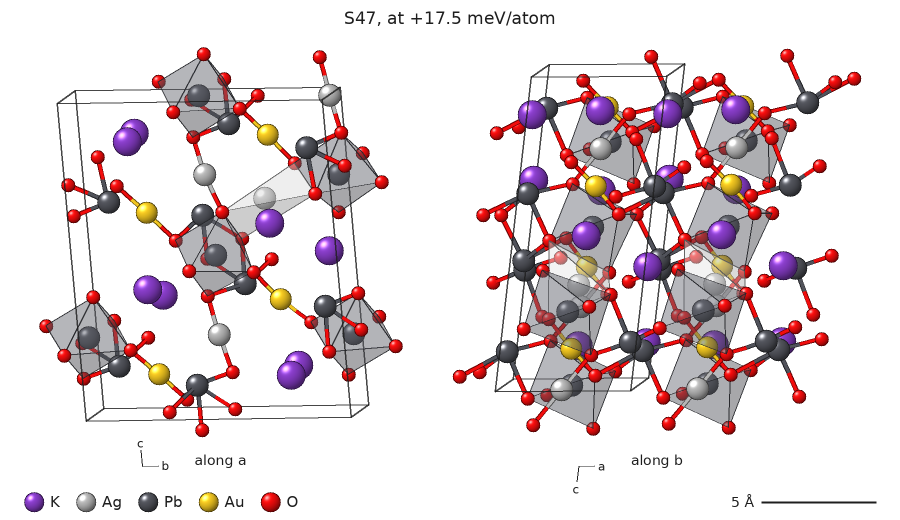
S47, at +17.5 meV/atom, seen along a (left) and along b (right), with its conventional cell outlined. Polyhedra are drawn round Ag and Pb where four to nine neighbours enclose it, and the bonds of K are left out.

S66, with 52 atoms in the cell that was calculated:
P1; a 8.721, b 9.649, c 12.215, α 107.2, β 98.2, γ 99.5
K 0.727 0.758 0.493
K 0.993 0.005 0.495
K 0.749 0.251 0.000
K 0.036 0.486 0.017
K 0.249 0.256 0.491
K 0.233 0.754 0.990
K 0.511 0.991 0.003
K 0.333 0.553 0.329
Ag 0.760 0.510 0.765
Ag 0.746 0.003 0.251
Ag 0.581 0.469 0.544
Ag 0.249 0.002 0.750
Pb 0.003 0.253 0.748
Pb 0.608 0.086 0.683
Pb 0.394 0.426 0.811
Pb 0.997 0.751 0.246
Pb 0.614 0.575 0.164
Pb 0.377 0.921 0.316
Pb 0.495 0.751 0.742
Pb 0.106 0.576 0.675
Pb 0.895 0.932 0.817
Pb 0.490 0.249 0.248
Pb 0.107 0.074 0.169
Pb 0.873 0.431 0.329
Au 0.743 0.732 0.988
Au 0.758 0.255 0.500
Au 0.254 0.233 0.991
Au 0.236 0.780 0.513
O 0.157 0.482 0.827
O 0.845 0.024 0.668
O 0.802 0.322 0.806
O 0.214 0.187 0.702
O 0.025 0.187 0.907
O 0.983 0.295 0.583
O 0.139 0.983 0.321
O 0.850 0.515 0.174
O 0.776 0.808 0.284
O 0.218 0.702 0.209
O 0.014 0.717 0.416
O 0.965 0.765 0.073
O 0.653 0.981 0.827
O 0.346 0.521 0.659
O 0.283 0.813 0.792
O 0.699 0.674 0.689
O 0.518 0.699 0.904
O 0.467 0.821 0.589
O 0.629 0.487 0.324
O 0.350 0.014 0.167
O 0.266 0.284 0.281
O 0.712 0.194 0.212
O 0.531 0.234 0.425
O 0.477 0.288 0.080
K has 3 or 6 O at 2.44–2.91 Å; Ag has 2 O at 2.09–2.23 Å; Pb has 3 to 6 O at 2.11–2.66 Å; Au has 2 O at 1.98–2.02 Å.
Volume 18.24 Å³/atom. Energy +18.8 meV/atom.
By those neighbours, the K polyhedra share corners and faces with one another and form chains; the Ag polyhedra share corners with one another and form isolated groups; the Pb polyhedra share corners and edges with one another and form chains; no two Au share an anion. All the bonds between cations and anions together form a three-dimensional network.

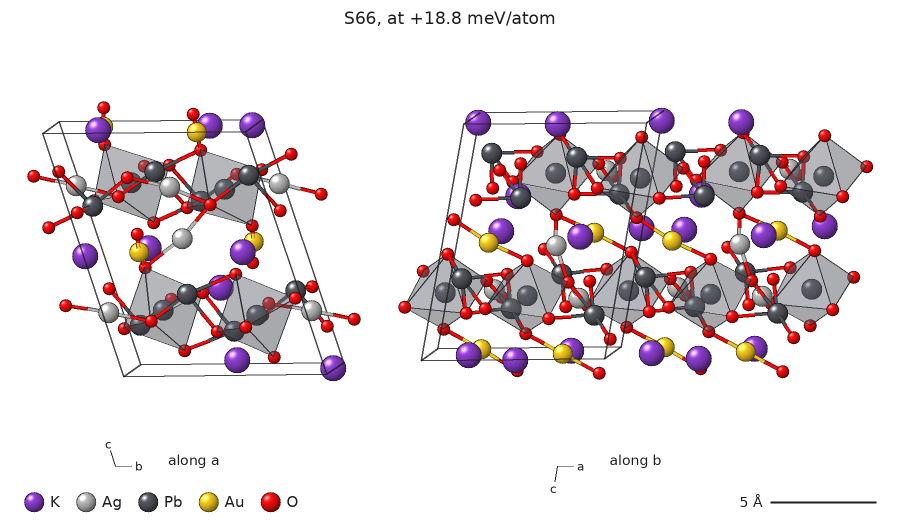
S66, at +18.8 meV/atom, seen along a (left) and along b (right), with its conventional cell outlined. Polyhedra are drawn round Pb where four to nine neighbours enclose it, and the bonds of K are left out.

S243, with 26 atoms in the cell that was calculated:
P1; a 6.356, b 6.757, c 11.505, α 87.4, β 79.1, γ 79.0
K 0.572 0.852 0.730
K 0.895 0.734 0.177
K 0.433 0.635 0.010
K 0.777 0.252 0.171
Ag 0.231 0.225 0.619
Ag 0.638 0.567 0.455
Pb 0.348 0.154 0.019
Pb 0.997 0.989 0.872
Pb 0.099 0.762 0.577
Pb 0.224 0.415 0.341
Pb 0.018 0.500 0.868
Pb 0.687 0.331 0.705
Au 0.395 0.871 0.256
Au 0.644 0.055 0.463
O 0.938 0.528 0.687
O 0.100 0.436 0.037
O 0.479 0.571 0.250
O 0.228 0.712 0.805
O 0.782 0.778 0.920
O 0.768 0.302 0.888
O 0.928 0.036 0.689
O 0.083 0.981 0.039
O 0.453 0.328 0.464
O 0.351 0.167 0.224
O 0.233 0.196 0.817
O 0.828 0.785 0.474
K has 3 to 6 O at 2.54–3.02 Å (uncounted ones from 3.09); Ag has 2 or 4 O at 2.12–2.53 Å; Pb has 3 to 6 O at 2.10–2.55 Å; Au has 2 O at 1.98–2.01 Å.
Volume 18.32 Å³/atom. Energy +28.5 meV/atom.
By those neighbours, the K polyhedra share corners and edges with one another and form sheets; the Ag polyhedra share corners with one another and form isolated groups; the Pb polyhedra share corners and edges with one another and form chains; no two Au share an anion. All the bonds between cations and anions together form a three-dimensional network.

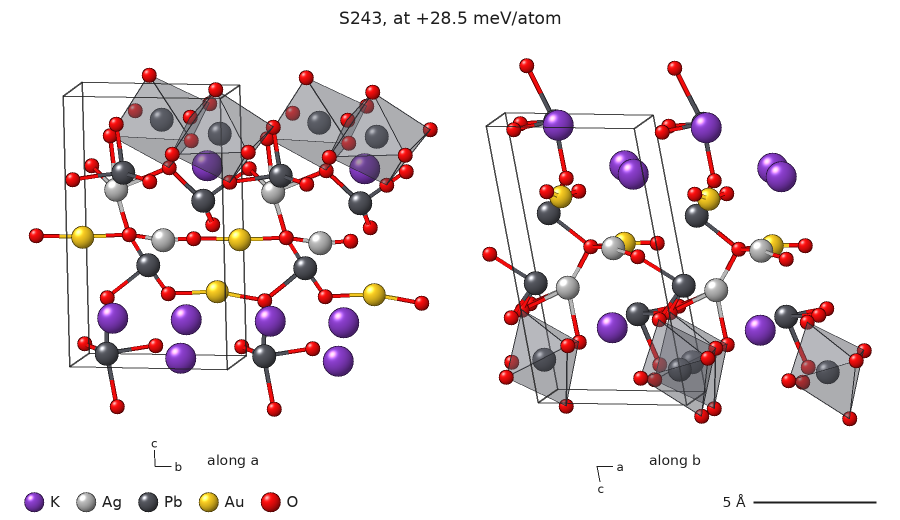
S243, at +28.5 meV/atom, seen along a (left) and along b (right), with its conventional cell outlined. Polyhedra are drawn round Pb where four to nine neighbours enclose it, and the bonds of K are left out.

The lowest state's formation energy from the elements is -0.965 eV per atom. It lies at +92.4 meV/atom against the lowest mixture of the competing phases that were tried. At 0 K in this potential, K2AgPb3AuO6 is unstable against decomposition into PbO, KPbO2, AgAu and K2Pb3O7. In this potential, at 100 K K2AgPb3AuO6 is unstable, and would split into AgAu, K2Pb3O7, KPbO2 and PbO; at 200, 300, 450, 600 and 750 K it is unstable, and would split into AgAu, K2Pb3O7, K2Pb4O7 and KPbO2; at 900 K it is unstable, and would split into AgAu, KPbO2, PbO and O2 gas.
